# Thermal expansion and heat capacity: Mg5Zn4O2F14, polymorph F1

The nominal charges in Mg5Zn4O2F14 are Mg +2, Zn +2, O -2 and F -1.

The phonons here are calculated in the learned interatomic potential that was used for the structure search.

A harmonic crystal doesn't expand. A real one does because its frequencies change with strain, so that straining it can lower the phonons' free energy at the cost of some elastic energy. Two routes are taken. The first expands to first order about the static structure, which gives every direction. The second finds the least of the free energy over several volumes, which also gives the bulk modulus against temperature, but it keeps the static shape of the cell at each volume. Neither includes the change of frequency that the phonons' own amplitudes bring.

Polymorph F1's values are those of ordering F1-1 (Cm, 25 atoms) alone. It stands for 99% of the weight at 300 K, which is its own and that of any other orderings that weren't calculated and are assigned to it. It is periodic, so disorder among the sites isn't included.

## Polymorph F1

The ordering (Cm, 25 atoms) was taken from DFT and relaxed again in the learned potential, since phonons need a structure at rest in the forces that are used. Its volume went from 11.143 to 11.189 Å³ per atom, a change of 0.4%, and the furthest that an atom moved within the cell was 0.045 Å. The conventional cell is then a = 38.645, b = 3.096 and c = 4.675 Å, with α = 90.0°, β = 90.1° and γ = 90.0°.

The force constants come from moving each of the 25 atoms of the primitive cell by ±0.02 Å along three axes, in a supercell of 2925 atoms. On a mesh of 18×12×2 wave vectors, which avoids Γ, the frequencies reach 19.02 THz and average 9.44 THz. The lowest is 0.28 THz, so none on this mesh is imaginary.

The softest interpolated modes were calculated again in supercells that hold their wave vectors, which are given in the conventional cell's reciprocal axes.

| q | Atoms in the supercell | Lowest mode as interpolated (THz) | Calculated directly (THz) |
| --- | --- | --- | --- |
| (2/3, 0, 0) | 75 | 0.36i | 0.54 |
| (1, 0, 0) | 50 | 0.39i | 0.66 |

The mesh's modes are spread as follows, per atom of the crystal. Each mode is divided among the elements by their shares of its kinetic energy.

| Frequency (THz) | All | O | F | Mg | Zn |
| --- | --- | --- | --- | --- | --- |
| 0.00 to 0.63 | 0.0011 | 0.0001 | 0.0004 | 0.0002 | 0.0005 |
| 0.63 to 1.27 | 0.0056 | 0.0003 | 0.0019 | 0.0008 | 0.0026 |
| 1.27 to 1.90 | 0.0215 | 0.0011 | 0.0060 | 0.0022 | 0.0121 |
| 1.90 to 2.54 | 0.0487 | 0.0022 | 0.0122 | 0.0041 | 0.0302 |
| 2.54 to 3.17 | 0.0843 | 0.0036 | 0.0221 | 0.0073 | 0.0512 |
| 3.17 to 3.80 | 0.1020 | 0.0039 | 0.0341 | 0.0112 | 0.0529 |
| 3.80 to 4.44 | 0.1441 | 0.0040 | 0.0684 | 0.0196 | 0.0521 |
| 4.44 to 5.07 | 0.1587 | 0.0023 | 0.0899 | 0.0249 | 0.0415 |
| 5.07 to 5.71 | 0.1443 | 0.0016 | 0.0878 | 0.0203 | 0.0345 |
| 5.71 to 6.34 | 0.1646 | 0.0012 | 0.1138 | 0.0203 | 0.0294 |
| 6.34 to 6.97 | 0.1391 | 0.0011 | 0.0851 | 0.0266 | 0.0263 |
| 6.97 to 7.61 | 0.1517 | 0.0013 | 0.0953 | 0.0315 | 0.0235 |
| 7.61 to 8.24 | 0.1543 | 0.0015 | 0.0894 | 0.0288 | 0.0345 |
| 8.24 to 8.88 | 0.1393 | 0.0010 | 0.0919 | 0.0241 | 0.0223 |
| 8.88 to 9.51 | 0.1333 | 0.0005 | 0.1007 | 0.0219 | 0.0102 |
| 9.51 to 10.15 | 0.1448 | 0.0006 | 0.1109 | 0.0231 | 0.0102 |
| 10.15 to 10.78 | 0.1072 | 0.0006 | 0.0767 | 0.0249 | 0.0050 |
| 10.78 to 11.41 | 0.1209 | 0.0009 | 0.0817 | 0.0345 | 0.0039 |
| 11.41 to 12.05 | 0.1002 | 0.0014 | 0.0647 | 0.0309 | 0.0032 |
| 12.05 to 12.68 | 0.1550 | 0.0025 | 0.0950 | 0.0538 | 0.0038 |
| 12.68 to 13.32 | 0.1265 | 0.0044 | 0.0778 | 0.0402 | 0.0040 |
| 13.32 to 13.95 | 0.1065 | 0.0055 | 0.0615 | 0.0372 | 0.0022 |
| 13.95 to 14.58 | 0.0919 | 0.0073 | 0.0476 | 0.0353 | 0.0016 |
| 14.58 to 15.22 | 0.0850 | 0.0211 | 0.0430 | 0.0175 | 0.0033 |
| 15.22 to 15.85 | 0.1135 | 0.0340 | 0.0558 | 0.0183 | 0.0054 |
| 15.85 to 16.49 | 0.0831 | 0.0363 | 0.0284 | 0.0144 | 0.0040 |
| 16.49 to 17.12 | 0.0663 | 0.0309 | 0.0204 | 0.0126 | 0.0024 |
| 17.12 to 17.75 | 0.0404 | 0.0192 | 0.0106 | 0.0083 | 0.0022 |
| 17.75 to 18.39 | 0.0406 | 0.0280 | 0.0053 | 0.0043 | 0.0029 |
| 18.39 to 19.02 | 0.0257 | 0.0214 | 0.0014 | 0.0010 | 0.0019 |

### Heat capacity and entropy

With x = hν/kT, a mode adds k·x²eˣ/(eˣ − 1)² to the heat capacity, k[x/(eˣ − 1) − ln(1 − e⁻ˣ)] to the entropy, and hν/2 + kT ln(1 − e⁻ˣ) to the free energy. These are averaged over the mesh, and given per atom. The mean square frequency is 107.69 THz², which corresponds to a Debye temperature of (h/k)·√(5⟨ν²⟩/3) = 643 K.

| T (K) | Free energy (meV) | Energy (meV) | Entropy (k) | Cv (k) | Cv (J/(g K)) |
| --- | --- | --- | --- | --- | --- |
| 0 | 58.58 | 58.58 | 0.0000 | 0.0000 | 0.0000 |
| 30 | 58.56 | 58.63 | 0.0280 | 0.0845 | 0.0258 |
| 40 | 58.52 | 58.74 | 0.0644 | 0.1777 | 0.0542 |
| 50 | 58.44 | 58.95 | 0.1162 | 0.2942 | 0.0898 |
| 75 | 58.01 | 59.94 | 0.2981 | 0.6315 | 0.1927 |
| 100 | 57.13 | 61.67 | 0.5272 | 0.9753 | 0.2977 |
| 125 | 55.72 | 64.12 | 0.7794 | 1.2903 | 0.3938 |
| 150 | 53.76 | 67.20 | 1.0394 | 1.5625 | 0.4769 |
| 200 | 48.18 | 74.88 | 1.5496 | 1.9769 | 0.6034 |
| 250 | 40.46 | 84.04 | 2.0225 | 2.2537 | 0.6879 |
| 300 | 30.81 | 94.17 | 2.4509 | 2.4392 | 0.7445 |
| 350 | 19.40 | 104.97 | 2.8371 | 2.5665 | 0.7834 |
| 400 | 6.42 | 116.24 | 3.1860 | 2.6566 | 0.8108 |
| 450 | −8.00 | 127.83 | 3.5029 | 2.7220 | 0.8308 |
| 500 | −23.73 | 139.67 | 3.7923 | 2.7708 | 0.8457 |
| 600 | −58.67 | 163.85 | 4.3038 | 2.8370 | 0.8659 |
| 700 | −97.70 | 188.49 | 4.7445 | 2.8785 | 0.8786 |
| 800 | −140.29 | 213.43 | 5.1308 | 2.9061 | 0.8870 |
| 900 | −186.01 | 238.56 | 5.4743 | 2.9253 | 0.8929 |
| 1000 | −234.53 | 263.83 | 5.7833 | 2.9392 | 0.8971 |

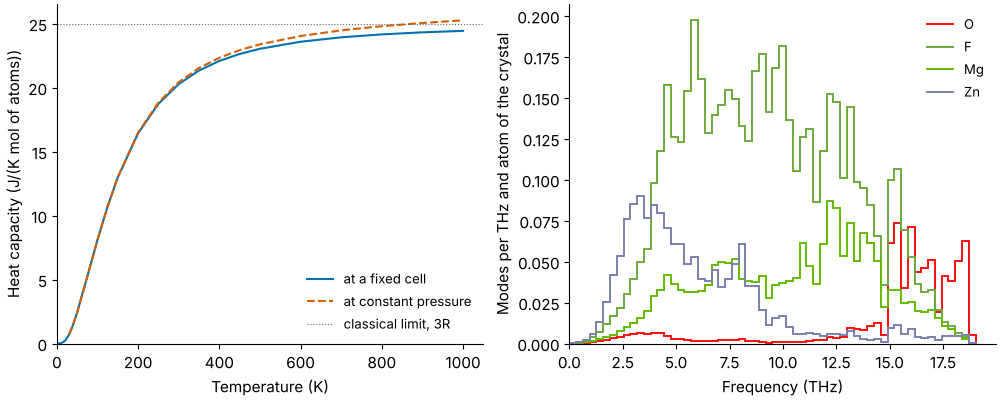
The lattice's heat capacity in F1 (left), and the density of the phonons from which it comes, divided among the elements by their shares of each mode's kinetic energy (right).

### Stiffness

The cell was strained by ±0.6% in each of the six Voigt directions, with shears as engineering strains, and its atoms were relaxed each time. x, y and z are the Cartesian axes in which the conventional cell's unit vectors are a = (1.000, 0.000, 0.000), b = (0.000, 1.000, 0.000), c = (−0.002, 0.000, 1.000). Stresses are in GPa, and positive in tension.

| Strain | xx | yy | zz | yz | xz | xy | Energy (meV/atom) | Largest shift (Å) |
| --- | --- | --- | --- | --- | --- | --- | --- | --- |
| +xx | 0.917 | 0.417 | 0.502 | 0.000 | −0.011 | 0.000 | 0.196 | 0.007 |
| −xx | −0.941 | −0.436 | −0.526 | 0.000 | 0.013 | 0.000 | 0.199 | 0.007 |
| +yy | 0.420 | 1.185 | 0.415 | 0.000 | −0.010 | 0.000 | 0.252 | 0.007 |
| −yy | −0.433 | −1.218 | −0.426 | 0.000 | 0.010 | 0.000 | 0.257 | 0.007 |
| +zz | 0.503 | 0.414 | 0.776 | 0.000 | 0.003 | 0.000 | 0.166 | 0.009 |
| −zz | −0.525 | −0.426 | −0.786 | 0.000 | −0.004 | 0.000 | 0.167 | 0.009 |
| +yz | −0.001 | 0.001 | −0.001 | 0.273 | 0.000 | 0.001 | 0.060 | 0.008 |
| −yz | −0.001 | 0.001 | −0.001 | −0.273 | 0.000 | −0.001 | 0.060 | 0.008 |
| +xz | −0.009 | −0.010 | 0.003 | 0.000 | 0.274 | 0.000 | 0.060 | 0.029 |
| −xz | 0.015 | 0.010 | −0.004 | 0.000 | −0.267 | 0.000 | 0.059 | 0.030 |
| +xy | 0.000 | 0.002 | −0.003 | 0.001 | 0.001 | 0.261 | 0.058 | 0.014 |
| −xy | 0.000 | 0.002 | −0.003 | −0.001 | 0.001 | −0.261 | 0.058 | 0.014 |

Each column of the stiffness is the difference between two such stresses over 0.012. So C₁₁ = (0.917 − (−0.941))/0.012 = 154.9 GPa. Making the matrix symmetric and giving it the relaxed structure's symmetry changes no entry by more than 0.1 GPa.

| C (GPa) | xx | yy | zz | yz | xz | xy |
| --- | --- | --- | --- | --- | --- | --- |
| xx | 154.9 | 71.1 | 85.7 | 0.0 | −2.0 | 0.0 |
| yy | 71.1 | 200.3 | 70.1 | 0.0 | −1.7 | 0.0 |
| zz | 85.7 | 70.1 | 130.1 | 0.0 | 0.6 | 0.0 |
| yz | 0.0 | 0.0 | 0.0 | 45.4 | 0.0 | 0.2 |
| xz | −2.0 | −1.7 | 0.6 | 0.0 | 45.1 | 0.0 |
| xy | 0.0 | 0.0 | 0.0 | 0.2 | 0.0 | 43.6 |

Its least eigenvalue is 43.5 GPa, so it resists every strain. Its inverse is the compliance S, and one over the sum of S's upper left nine entries is the static bulk modulus under even pressure, 102.4 GPa.

### Grüneisen parameters

The force constants were calculated again in each of the twelve strained cells. A mode with eigenvector e and angular frequency ω then has γᵢ = −⟨e|∂D/∂εᵢ|e⟩/(2ω²) = −∂ln ω/∂εᵢ, where D is the dynamical matrix, and its volume parameter is the mean of γ along x, y and z. The optical modes at Γ are these. Each tensor is given the relaxed structure's symmetry, since a supercell can have less. Modes within 0.005 THz share their mean. No separate long-range electric term is added to the phonons, so the splitting of longitudinal from transverse optical modes is missing at Γ and rough near it.

| Mode | THz | Mostly | γ xx | γ yy | γ zz | γ volume |
| --- | --- | --- | --- | --- | --- | --- |
| 4 | 1.54 | F 42% | −0.51 | −0.01 | 0.50 | −0.01 |
| 5 | 1.55 | Zn 46% | −0.70 | −1.33 | 1.08 | −0.32 |
| 6 | 1.80 | Zn 40% | 1.21 | −0.38 | 0.57 | 0.47 |
| 7 | 2.43 | F 50% | 1.16 | 0.61 | 1.07 | 0.95 |
| 8 | 2.94 | F 49% | 1.46 | 0.85 | 1.13 | 1.15 |
| 9 | 2.99 | F 88% | −3.40 | −1.92 | −1.48 | −2.27 |
| 10 | 3.01 | Zn 63% | 0.01 | −1.23 | 0.54 | −0.22 |
| 11 | 3.30 | F 37% | 0.81 | −0.50 | 0.39 | 0.24 |
| 12 | 3.48 | F 52% | 1.66 | 0.99 | 0.66 | 1.10 |
| 13 | 3.62 | F 69% | −0.34 | −0.14 | −0.19 | −0.22 |
| 14 | 3.79 | F 77% | −0.72 | −0.34 | −0.01 | −0.36 |
| 15 | 3.93 | Zn 73% | −0.07 | −1.56 | 0.09 | −0.51 |
| 16 | 4.05 | F 51% | 0.46 | 0.07 | 0.38 | 0.30 |
| 17 | 4.58 | F 48% | 1.01 | 0.08 | 0.55 | 0.55 |
| 18 | 4.63 | Zn 50% | 0.44 | 0.33 | 0.87 | 0.54 |
| 19 | 5.48 | F 49% | 0.96 | 0.03 | 0.53 | 0.51 |
| 20 | 5.50 | F 54% | 0.78 | 0.53 | 0.47 | 0.60 |
| 21 | 5.76 | F 48% | 0.95 | 1.05 | 0.97 | 0.99 |
| 22 | 5.90 | Zn 47% | 1.23 | 1.27 | 1.14 | 1.21 |
| 23 | 6.04 | F 59% | 1.12 | 0.72 | 0.61 | 0.82 |
| 24 | 6.18 | Mg 53% | 0.83 | −0.20 | 0.47 | 0.37 |
| 25 | 6.32 | F 67% | 0.32 | 0.35 | −0.03 | 0.21 |
| 26 | 7.03 | F 64% | 0.57 | 1.12 | 0.49 | 0.73 |
| 27 | 7.04 | F 87% | 1.64 | 2.26 | 2.09 | 2.00 |
| 28 | 7.22 | F 50% | 0.55 | 1.26 | 0.85 | 0.89 |
| 29 | 7.33 | F 97% | 1.37 | 2.12 | 1.73 | 1.74 |
| 30 | 7.66 | F 67% | 0.84 | 0.86 | 0.50 | 0.73 |
| 31 | 7.73 | F 65% | 0.59 | 0.84 | −0.03 | 0.47 |
| 32 | 8.05 | F 72% | 0.58 | 0.61 | 0.86 | 0.68 |
| 33 | 8.13 | F 69% | 1.11 | 0.71 | 1.16 | 0.99 |
| 34 | 8.23 | F 56% | 0.79 | 1.03 | 0.53 | 0.79 |
| 35 | 8.39 | F 92% | 0.96 | 2.87 | 1.21 | 1.68 |
| 36 | 8.49 | F 62% | 1.29 | 0.97 | 0.92 | 1.06 |
| 37 | 8.60 | F 98% | 1.13 | 2.79 | 1.50 | 1.81 |
| 38 | 8.74 | F 96% | 1.46 | 2.66 | 1.17 | 1.76 |
| 39 | 8.87 | F 95% | 1.71 | 2.62 | 1.11 | 1.82 |
| 40 | 8.95 | F 97% | 1.98 | 2.69 | 0.93 | 1.87 |
| 41 | 8.98 | F 84% | 1.09 | 0.94 | 0.80 | 0.94 |
| 42 | 9.09 | F 53% | 1.50 | 0.97 | 1.09 | 1.19 |
| 43 | 9.49 | F 79% | 1.38 | 2.36 | 1.62 | 1.79 |
| 44 | 9.88 | F 80% | 0.28 | 1.70 | 0.50 | 0.83 |
| 45 | 10.34 | F 90% | 1.13 | 0.58 | 0.85 | 0.85 |
| 46 | 10.85 | F 50% | 0.79 | 1.02 | 0.53 | 0.78 |
| 47 | 11.02 | Mg 49% | 1.27 | 0.66 | 1.36 | 1.10 |
| 48 | 11.37 | F 56% | 1.28 | 1.17 | 0.90 | 1.11 |
| 49 | 11.65 | Mg 50% | 1.58 | 1.11 | 1.78 | 1.49 |
| 50 | 11.78 | F 75% | 1.72 | 1.23 | 1.60 | 1.51 |
| 51 | 11.93 | Mg 52% | 1.58 | 2.34 | 1.32 | 1.74 |
| 52 | 11.93 | F 53% | 1.58 | 2.34 | 1.32 | 1.74 |
| 53 | 12.13 | Mg 54% | 1.55 | 3.53 | 1.25 | 2.11 |
| 54 | 12.37 | F 52% | 1.49 | 3.30 | 1.26 | 2.02 |
| 55 | 12.52 | F 47% | 2.23 | 1.27 | 2.14 | 1.88 |
| 56 | 12.58 | Mg 62% | 1.32 | 1.77 | 0.68 | 1.26 |
| 57 | 12.59 | F 54% | 1.42 | 3.14 | 1.13 | 1.90 |
| 58 | 12.64 | F 56% | 1.25 | 3.06 | 0.97 | 1.76 |
| 59 | 12.88 | F 71% | 1.92 | 1.48 | 1.82 | 1.74 |
| 60 | 13.08 | F 65% | 2.05 | 1.64 | 1.72 | 1.80 |
| 61 | 13.40 | F 66% | 2.19 | 1.85 | 1.67 | 1.90 |
| 62 | 13.59 | F 68% | 2.34 | 2.25 | 1.77 | 2.12 |
| 63 | 13.74 | F 70% | 2.67 | 2.04 | 1.96 | 2.22 |
| 64 | 14.23 | F 64% | 1.46 | 1.42 | 1.30 | 1.40 |
| 65 | 15.00 | O 83% | 0.91 | 0.59 | 1.67 | 1.06 |
| 66 | 15.10 | O 79% | 0.94 | 2.04 | 1.00 | 1.33 |
| 67 | 15.27 | F 76% | 1.49 | 1.07 | 1.26 | 1.27 |
| 68 | 15.89 | F 81% | 1.70 | 1.04 | 1.62 | 1.45 |
| 69 | 16.03 | O 87% | 0.94 | 0.60 | 1.66 | 1.07 |
| 70 | 16.50 | F 67% | 1.61 | 1.03 | 1.70 | 1.45 |
| 71 | 16.79 | O 82% | 0.92 | 1.42 | 0.76 | 1.03 |
| 72 | 17.18 | O 71% | 1.37 | 1.05 | 1.09 | 1.17 |
| 73 | 17.41 | F 54% | 1.48 | 1.01 | 1.63 | 1.37 |
| 74 | 18.07 | F 49% | 1.39 | 1.08 | 1.53 | 1.33 |
| 75 | 18.21 | O 59% | 1.23 | 1.03 | 1.15 | 1.14 |

Over the whole mesh, with the branches numbered by frequency at each wave vector:

| Branch | Range (THz) | Mean γ | Its standard deviation | Heat capacity at 300 K (k) | Mostly |
| --- | --- | --- | --- | --- | --- |
| 1 | 0.28 to 2.88 | −0.97 | 0.43 | 0.990 | Zn 76% |
| 2 | 0.56 to 3.06 | −0.58 | 0.32 | 0.987 | Zn 73% |
| 3 | 1.00 to 3.46 | −0.33 | 0.34 | 0.982 | Zn 64% |
| 4 | 1.28 to 3.95 | −0.15 | 0.24 | 0.979 | Zn 60% |
| 5 | 1.43 to 4.43 | −0.15 | 0.31 | 0.974 | Zn 51% |
| 6 | 2.11 to 4.59 | −0.18 | 0.31 | 0.972 | Zn 44% |
| 7 | 2.30 to 4.69 | −0.12 | 0.31 | 0.969 | F 40% |
| 8 | 2.68 to 4.88 | −0.09 | 0.29 | 0.966 | F 45% |
| 9 | 2.86 to 5.04 | −0.19 | 0.37 | 0.964 | F 55% |
| 10 | 3.04 to 5.19 | −0.14 | 0.44 | 0.961 | F 60% |
| 11 | 3.36 to 5.39 | −0.01 | 0.22 | 0.958 | F 60% |
| 12 | 3.49 to 5.58 | 0.08 | 0.23 | 0.956 | F 60% |
| 13 | 3.78 to 5.69 | 0.18 | 0.21 | 0.953 | F 60% |
| 14 | 3.87 to 5.85 | 0.24 | 0.21 | 0.950 | F 59% |
| 15 | 3.95 to 5.96 | 0.31 | 0.18 | 0.946 | F 58% |
| 16 | 4.09 to 6.02 | 0.42 | 0.23 | 0.943 | F 65% |
| 17 | 4.59 to 6.07 | 0.37 | 0.21 | 0.939 | F 67% |
| 18 | 4.63 to 6.19 | 0.41 | 0.25 | 0.937 | F 67% |
| 19 | 4.84 to 6.22 | 0.46 | 0.23 | 0.933 | F 63% |
| 20 | 5.10 to 6.35 | 0.46 | 0.19 | 0.929 | F 63% |
| 21 | 5.19 to 6.61 | 0.52 | 0.19 | 0.924 | F 59% |
| 22 | 5.43 to 6.80 | 0.56 | 0.17 | 0.920 | F 62% |
| 23 | 5.61 to 6.89 | 0.58 | 0.16 | 0.916 | F 60% |
| 24 | 5.90 to 7.24 | 0.64 | 0.22 | 0.911 | F 62% |
| 25 | 6.11 to 7.59 | 0.63 | 0.15 | 0.906 | F 60% |
| 26 | 6.31 to 7.62 | 0.72 | 0.18 | 0.901 | F 60% |
| 27 | 6.48 to 7.72 | 0.82 | 0.16 | 0.897 | F 59% |
| 28 | 6.69 to 7.75 | 0.90 | 0.26 | 0.893 | F 61% |
| 29 | 6.88 to 8.00 | 1.00 | 0.26 | 0.888 | F 64% |
| 30 | 7.01 to 8.11 | 1.07 | 0.26 | 0.883 | F 60% |
| 31 | 7.14 to 8.29 | 1.06 | 0.23 | 0.879 | F 57% |
| 32 | 7.35 to 8.51 | 1.09 | 0.18 | 0.875 | F 60% |
| 33 | 7.48 to 8.61 | 1.08 | 0.19 | 0.870 | F 60% |
| 34 | 7.63 to 8.82 | 1.13 | 0.19 | 0.865 | F 62% |
| 35 | 7.92 to 8.96 | 1.24 | 0.19 | 0.859 | F 67% |
| 36 | 8.38 to 9.13 | 1.35 | 0.17 | 0.852 | F 67% |
| 37 | 8.53 to 9.29 | 1.41 | 0.18 | 0.847 | F 69% |
| 38 | 8.71 to 9.45 | 1.45 | 0.17 | 0.841 | F 72% |
| 39 | 8.79 to 9.64 | 1.54 | 0.21 | 0.833 | F 78% |
| 40 | 8.87 to 9.86 | 1.59 | 0.21 | 0.829 | F 77% |
| 41 | 8.94 to 10.01 | 1.61 | 0.19 | 0.824 | F 81% |
| 42 | 9.00 to 10.15 | 1.54 | 0.22 | 0.820 | F 78% |
| 43 | 9.46 to 10.45 | 1.60 | 0.22 | 0.813 | F 78% |
| 44 | 9.63 to 10.64 | 1.42 | 0.30 | 0.808 | F 78% |
| 45 | 9.94 to 10.80 | 1.42 | 0.32 | 0.800 | F 76% |
| 46 | 10.21 to 11.06 | 1.46 | 0.40 | 0.790 | F 67% |
| 47 | 10.46 to 11.28 | 1.48 | 0.41 | 0.782 | F 69% |
| 48 | 10.68 to 11.44 | 1.61 | 0.32 | 0.774 | F 68% |
| 49 | 10.76 to 11.76 | 1.74 | 0.27 | 0.768 | F 68% |
| 50 | 10.87 to 12.14 | 1.72 | 0.28 | 0.761 | F 63% |
| 51 | 11.42 to 12.18 | 1.80 | 0.22 | 0.750 | F 62% |
| 52 | 11.78 to 12.24 | 1.72 | 0.16 | 0.741 | F 63% |
| 53 | 11.92 to 12.49 | 1.68 | 0.23 | 0.736 | F 63% |
| 54 | 12.06 to 12.55 | 1.74 | 0.17 | 0.730 | F 61% |
| 55 | 12.25 to 12.67 | 1.72 | 0.20 | 0.724 | F 62% |
| 56 | 12.46 to 12.89 | 1.51 | 0.26 | 0.718 | F 63% |
| 57 | 12.65 to 13.19 | 1.84 | 0.26 | 0.708 | F 59% |
| 58 | 12.82 to 13.35 | 1.80 | 0.32 | 0.701 | F 61% |
| 59 | 13.02 to 13.48 | 1.68 | 0.29 | 0.696 | F 60% |
| 60 | 13.18 to 13.74 | 1.74 | 0.18 | 0.687 | F 62% |
| 61 | 13.44 to 14.14 | 1.65 | 0.22 | 0.677 | F 52% |
| 62 | 13.64 to 14.30 | 1.64 | 0.23 | 0.670 | F 57% |
| 63 | 13.91 to 14.57 | 1.59 | 0.28 | 0.660 | F 52% |
| 64 | 14.13 to 14.81 | 1.59 | 0.22 | 0.651 | F 52% |
| 65 | 14.72 to 15.27 | 1.50 | 0.26 | 0.631 | F 49% |
| 66 | 14.97 to 15.56 | 1.47 | 0.22 | 0.622 | F 49% |
| 67 | 15.06 to 15.93 | 1.48 | 0.16 | 0.615 | F 51% |
| 68 | 15.13 to 16.18 | 1.49 | 0.24 | 0.609 | F 49% |
| 69 | 15.22 to 16.47 | 1.42 | 0.17 | 0.602 | F 45% |
| 70 | 15.32 to 16.85 | 1.35 | 0.18 | 0.588 | F 42% |
| 71 | 15.34 to 17.16 | 1.29 | 0.16 | 0.580 | O 38% |
| 72 | 15.97 to 17.33 | 1.20 | 0.08 | 0.570 | O 53% |
| 73 | 16.10 to 17.91 | 1.17 | 0.08 | 0.561 | O 50% |
| 74 | 17.40 to 18.68 | 0.99 | 0.12 | 0.524 | O 71% |
| 75 | 17.62 to 19.02 | 0.91 | 0.10 | 0.510 | O 76% |

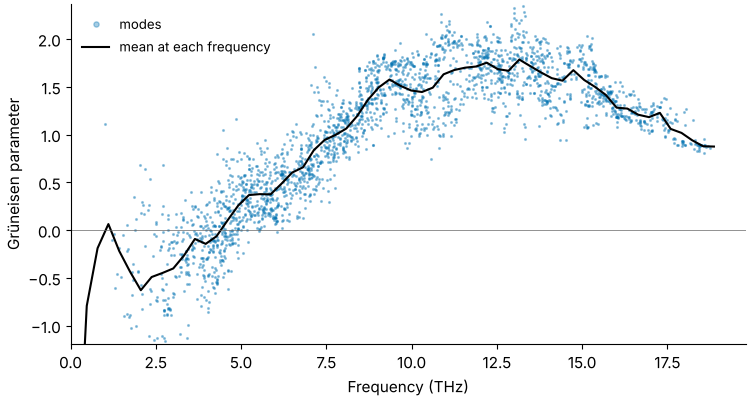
The volume Grüneisen parameters of 2,500 modes of F1 picked at random from the mesh, of which 12 lie outside the plot. A positive one softens as the crystal swells. Modes with a negative one hold 13.9% of the heat capacity at 300 K.

### Expansion to first order

Warming at a fixed cell builds up a thermal pressure, positive in compression, whose slope with temperature is Σ c·γᵢ/V over the modes, where c is a mode's heat capacity. Letting the cell yield turns that into α = S·Σ c·γ/V. At 300 K, Cv = 2.4392 k per atom and V = 11.189 Å³ per atom, so Cv/V = 3.0098 MPa/K.

| Direction | γ, weighted by heat capacity | Thermal pressure's slope (MPa/K) | α (10⁻⁶/K) |
| --- | --- | --- | --- |
| xx | 0.840 | 2.527 | 6.91 |
| yy | 1.082 | 3.257 | 11.07 |
| zz | 0.791 | 2.380 | 7.78 |
| yz | 0.000 | 0.000 | 0.00 |
| xz | −0.033 | −0.099 | −1.58 |
| xy | 0.000 | 0.000 | 0.00 |

The first three add up to a volume coefficient of 25.8×10⁻⁶/K, and the shears are engineering strains. The tensor's principal values are 6.4, 8.2, 11.1×10⁻⁶/K. Zero-point motion alone swells the static cell by 0.99% in volume. The heat capacity at constant pressure adds T·V·α·C·α, which is 0.0176 k per atom at 300 K.

| T (K) | γ = αBV/Cv | α along a (10⁻⁶/K) | along b | along c | α volume | Volume over the static one (%) | Cp (J/(K mol of atoms)) |
| --- | --- | --- | --- | --- | --- | --- | --- |
| 30 | −0.271 | −0.15 | −0.19 | 0.07 | −0.28 | 0.988 | 0.703 |
| 40 | −0.152 | −0.28 | −0.21 | 0.17 | −0.33 | 0.987 | 1.477 |
| 50 | −0.031 | −0.37 | −0.07 | 0.33 | −0.11 | 0.987 | 2.446 |
| 75 | 0.233 | −0.18 | 0.96 | 0.99 | 1.78 | 0.989 | 5.251 |
| 100 | 0.433 | 0.58 | 2.61 | 1.90 | 5.09 | 0.997 | 8.112 |
| 125 | 0.573 | 1.62 | 4.36 | 2.93 | 8.91 | 1.015 | 10.736 |
| 150 | 0.669 | 2.71 | 5.95 | 3.94 | 12.60 | 1.042 | 13.010 |
| 200 | 0.783 | 4.60 | 8.39 | 5.66 | 18.65 | 1.120 | 16.489 |
| 250 | 0.842 | 5.96 | 10.01 | 6.91 | 22.88 | 1.225 | 18.834 |
| 300 | 0.876 | 6.91 | 11.07 | 7.78 | 25.76 | 1.347 | 20.426 |
| 350 | 0.897 | 7.57 | 11.80 | 8.40 | 27.76 | 1.481 | 21.537 |
| 400 | 0.911 | 8.05 | 12.31 | 8.84 | 29.19 | 1.624 | 22.336 |
| 450 | 0.921 | 8.39 | 12.67 | 9.16 | 30.22 | 1.772 | 22.931 |
| 500 | 0.928 | 8.65 | 12.94 | 9.40 | 31.00 | 1.925 | 23.387 |
| 600 | 0.937 | 9.00 | 13.31 | 9.74 | 32.05 | 2.241 | 24.037 |
| 700 | 0.943 | 9.23 | 13.54 | 9.95 | 32.71 | 2.565 | 24.478 |
| 800 | 0.946 | 9.37 | 13.69 | 10.09 | 33.15 | 2.895 | 24.801 |
| 900 | 0.949 | 9.48 | 13.80 | 10.18 | 33.46 | 3.228 | 25.054 |
| 1000 | 0.951 | 9.55 | 13.88 | 10.25 | 33.68 | 3.564 | 25.261 |

Under 30 K the mesh is too coarse for the few modes that count.

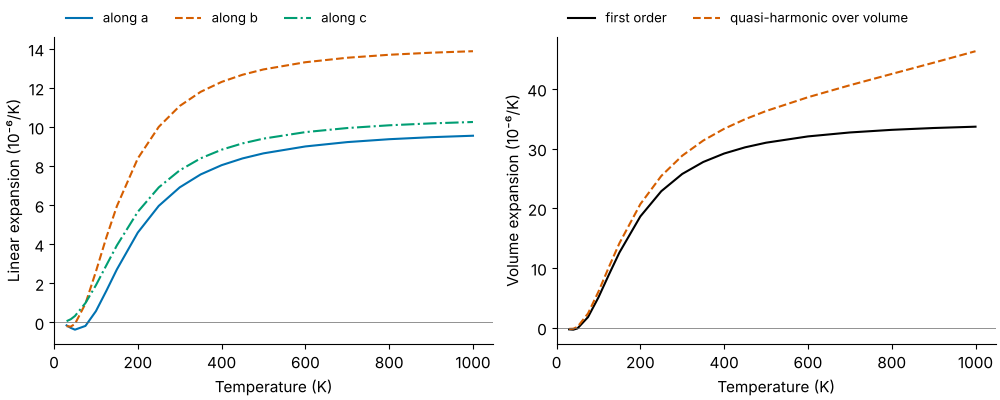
The coefficients of thermal expansion of F1, along the conventional cell's axes to first order (left) and of its volume (right). The quasi-harmonic curve ends where its least free energy leaves the volumes in the fit, or at 1,000 K.

### The quasi-harmonic approximation over volume

At each of these volumes the cell's shape and the atoms were relaxed in the static potential, and the phonons were calculated again. Energies are in meV per atom, the static one being measured from the static minimum.

| Change (%) | Volume (Å³/atom) | Static energy | Static pressure (GPa) | Lowest mode (THz) | Mean (THz) | Phonons' free energy at 0 K | 300 K | 600 K | 900 K | In the fit |
| --- | --- | --- | --- | --- | --- | --- | --- | --- | --- | --- |
| −3.5 | 10.797 | 4.64 | 3.900 | 0.27 | 9.847 | 61.08 | 34.13 | −53.21 | −178.17 | yes |
| −2.0 | 10.965 | 1.48 | 2.151 | 0.28 | 9.672 | 60.00 | 32.72 | −55.52 | −181.47 | yes |
| −1.0 | 11.077 | 0.36 | 1.049 | 0.28 | 9.557 | 59.29 | 31.77 | −57.08 | −183.72 | yes |
| 0.0 | 11.189 | 0.00 | 0.000 | 0.27 | 9.443 | 58.58 | 30.81 | −58.67 | −186.01 | yes |
| 1.0 | 11.301 | 0.35 | −0.998 | 0.30 | 9.329 | 57.87 | 29.85 | −60.28 | −188.33 | yes |
| 2.0 | 11.413 | 1.38 | −1.946 | 0.26 | 9.218 | 57.18 | 28.88 | −61.91 | −190.68 | yes |
| 3.5 | 11.580 | 4.13 | −3.275 | 0.28 | 9.052 | 56.15 | 27.40 | −64.41 | −194.30 | yes |
| 5.0 | 11.748 | 8.21 | −4.500 | 0.27 | 8.889 | 55.14 | 25.91 | −66.97 | −198.02 | yes |
| 7.0 | 11.972 | 15.54 | −5.978 | 0.24 | 8.678 | 53.84 | 23.91 | −70.44 | −203.06 | yes |
| 9.5 | 12.252 | 27.42 | −7.583 | 0.22 | 8.429 | 52.29 | 21.46 | −74.73 | −209.33 | yes |

The static energy is fitted by a third-order Birch–Murnaghan curve, which gives the calculated pressures within 0.04 GPa, and the phonons' free energy by a parabola, which misses it at 300 K by at most 0.032 meV per atom. Their sum F is least at the equilibrium volume. There B = V·∂²F/∂V², α = (∂s/∂V)/B with s the entropy, and Cp = Cv + T·V·B·α².

| T (K) | Volume (Å³/atom) | B (GPa) | α volume (10⁻⁶/K) | The same to first order | Cp (J/(K mol of atoms)) |
| --- | --- | --- | --- | --- | --- |
| 0 | 11.3001 | 99.2 | 0.0 | 0.0 | 0.000 |
| 50 | 11.2997 | 99.2 | 0.2 | −0.1 | 2.459 |
| 75 | 11.3001 | 99.1 | 2.4 | 1.8 | 5.309 |
| 100 | 11.3012 | 98.9 | 6.0 | 5.1 | 8.218 |
| 125 | 11.3037 | 98.6 | 10.2 | 8.9 | 10.877 |
| 150 | 11.3070 | 98.3 | 14.2 | 12.6 | 13.169 |
| 200 | 11.3172 | 97.4 | 20.7 | 18.6 | 16.657 |
| 250 | 11.3302 | 96.5 | 25.4 | 22.9 | 18.996 |
| 300 | 11.3455 | 95.5 | 28.8 | 25.8 | 20.581 |
| 350 | 11.3626 | 94.5 | 31.4 | 27.8 | 21.686 |
| 400 | 11.3812 | 93.4 | 33.3 | 29.2 | 22.485 |
| 450 | 11.4004 | 92.4 | 34.9 | 30.2 | 23.082 |
| 500 | 11.4208 | 91.3 | 36.3 | 31.0 | 23.545 |
| 600 | 11.4637 | 89.0 | 38.6 | 32.1 | 24.219 |
| 700 | 11.5092 | 86.8 | 40.6 | 32.7 | 24.699 |
| 800 | 11.5572 | 84.5 | 42.5 | 33.2 | 25.076 |
| 900 | 11.6077 | 82.1 | 44.4 | 33.5 | 25.397 |
| 1000 | 11.6604 | 79.7 | 46.3 | 33.7 | 25.691 |

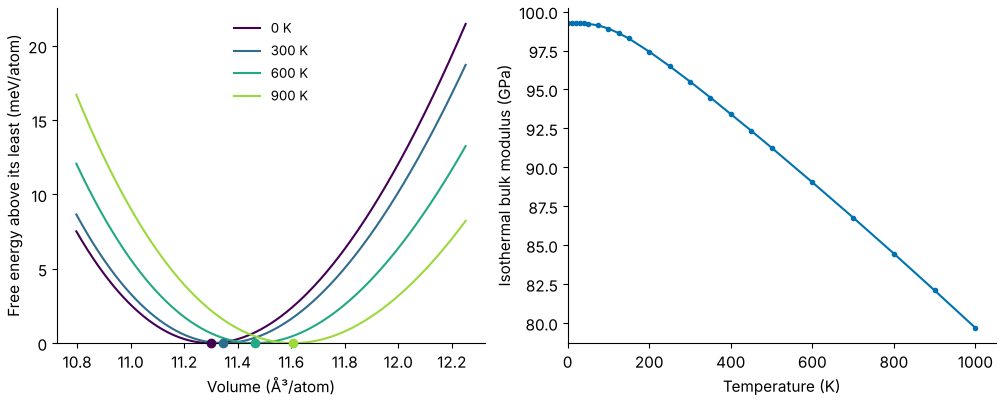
The fitted quasi-harmonic free energy of F1 against volume, each curve measured from its own lowest value, with a dot on each minimum that lies inside the range (left). The bulk modulus is the curvature at the minimum (right).

### Error bars

The first-order calculation was repeated with a supercell of 1225 atoms, a mesh of 14×8×2 and strains of ±1.0%. Its lowest mode is 0.37 THz. At 300 K the two runs give the following.

| Run | α along a (10⁻⁶/K) | along b | along c | α volume | γ = αBV/Cv | Static B (GPa) | Cp (J/(K mol of atoms)) | Entropy (J/(K mol of atoms)) |
| --- | --- | --- | --- | --- | --- | --- | --- | --- |
| Main | 6.91 | 11.07 | 7.78 | 25.76 | 0.88 | 102.36 | 20.43 | 20.38 |
| Repeated | 6.95 | 11.04 | 7.83 | 25.81 | 0.88 | 102.35 | 20.43 | 20.38 |

The fit over volume was repeated without an outer volume.

| Fit | B (GPa) | α volume (10⁻⁶/K) |
| --- | --- | --- |
| All volumes | 95.51 | 28.82 |
| Without the smallest | 95.93 | 28.78 |
| Without the largest | 95.18 | 28.97 |

The potential was tested against r²SCAN+rVV10 in a cell of 25 atoms of F1, at rest and with every atom moved at random by about 0.06 Å along each axis, one way and then the opposite way. The part of the forces that changes sign is harmonic, and the part that keeps its sign is anharmonic.

| Part | DFT's rms force (eV/Å) | The potential's over DFT's, by least squares | Rms miss |
| --- | --- | --- | --- |
| Harmonic | 0.6994 | 1.02 | 5% |
| Anharmonic | 0.1661 | 0.98 | 3% |

Scaling each set of constants to match DFT gives a further row. The expansion goes as the cubic constants over the square of the harmonic ones, γ as their plain ratio, B as the harmonic ones, and the entropy as −1.5R times their logarithm.

| Value | Source | Arithmetic | Change |
| --- | --- | --- | --- |
| Volume expansion, first order (10⁻⁶/K) | supercell, mesh and strain | 25.81 − 25.76 | 0.05 |
| Volume expansion, first order (10⁻⁶/K) | the two theories | 28.82 − 25.76 | 3.06 |
| Volume expansion, first order (10⁻⁶/K) | the overall force ratio to DFT | 25.76 × (1.02²/0.98 − 1) | 1.59 |
| Volume expansion, quasi-harmonic over volume (10⁻⁶/K) | the two theories | 25.76 − 28.82 | −3.06 |
| Volume expansion, quasi-harmonic over volume (10⁻⁶/K) | the fit's range | 28.97 − 28.82 | 0.15 |
| Volume expansion, quasi-harmonic over volume (10⁻⁶/K) | the overall force ratio to DFT | 28.82 × (1.02²/0.98 − 1) | 1.78 |
| Grüneisen parameter, αBV/Cv | supercell, mesh and strain | 0.88 − 0.88 | 0.00 |
| Grüneisen parameter, αBV/Cv | the two theories | 3.06 × 0.0340, which is BV/Cv in 10⁶ K | 0.10 |
| Grüneisen parameter, αBV/Cv | the overall force ratio to DFT | 0.88 × (1.02/0.98 − 1) | 0.04 |
| Cp (J/(K mol of atoms)) | supercell, mesh and strain | 20.43 − 20.43 | 0.00 |
| Cp (J/(K mol of atoms)) | the expansion's bar | 2 × 3.45/25.76 × 0.15, which is Cp − Cv | 0.04 |
| Vibrational entropy (J/(K mol of atoms)) | supercell, mesh and strain | 20.38 − 20.38 | 0.00 |
| Vibrational entropy (J/(K mol of atoms)) | the overall force ratio to DFT | 1.5R × ln 1.02 | 0.25 |
| Static bulk modulus (GPa) | supercell, mesh and strain | 102.35 − 102.36 | −0.01 |
| Static bulk modulus (GPa) | the overall force ratio to DFT | 102.36 × (1/1.02 − 1) | −2.01 |
| Bulk modulus, quasi-harmonic over volume (GPa) | the fit's range | 95.93 − 95.51 | 0.42 |
| Bulk modulus, quasi-harmonic over volume (GPa) | the overall force ratio to DFT | 95.51 × (1/1.02 − 1) | −1.87 |

A value's bar is the root of the sum of the squares of its changes, and at least one in the last place that is printed.

## The polymorph's values

| At 300 K | Value | Error bar | The bar covers |
| --- | --- | --- | --- |
| Volume expansion, first order (10⁻⁶/K) | 25.8 | ±3.4 | supercell, mesh and strain; the two theories; the overall force ratio to DFT |
| Volume expansion, quasi-harmonic over volume (10⁻⁶/K) | 28.8 | ±3.5 | the two theories; the fit's range; the overall force ratio to DFT |
| Grüneisen parameter, αBV/Cv | 0.88 | ±0.11 | supercell, mesh and strain; the two theories; the overall force ratio to DFT |
| Cp (J/(K mol of atoms)) | 20.43 | ±0.04 | supercell, mesh and strain; the expansion's bar |
| Vibrational entropy (J/(K mol of atoms)) | 20.38 | ±0.25 | supercell, mesh and strain; the overall force ratio to DFT |
| Static bulk modulus (GPa) | 102.4 | ±2.0 | supercell, mesh and strain; the overall force ratio to DFT |
| Bulk modulus, quasi-harmonic over volume (GPa) | 95.5 | ±1.9 | the fit's range; the overall force ratio to DFT |
| Cp (J/(g K)) | 0.750 | ±0.001 | supercell, mesh and strain; the expansion's bar |
| Debye temperature of the hot limit, from the mean square frequency (K) | 643 | not calculated | nothing |

The linear expansion of F1 at 300 K, to first order and in 10⁻⁶/K, is:

| Run | Along a | Along b | Along c | Least principal value | Middle | Greatest |
| --- | --- | --- | --- | --- | --- | --- |
| Main | 6.9 | 11.1 | 7.8 | 6.4 | 8.2 | 11.1 |
| Repeated with other settings | 6.9 | 11.0 | 7.8 | 6.5 | 8.3 | 11.0 |

No bar covers anharmonicity beyond the quasi-harmonic level or the functional's error. The test against DFT enters only as overall ratios of the forces in a fixed cell, and strains nothing, so the potential's error can be far over these bars, most of all in the bulk modulus. With the force constants interpolated between the supercell's own wave vectors, F1 has imaginary modes down to 0.39i THz, which are left out of any sum that meets them. At q = (1, 0, 0) in the conventional cell's reciprocal axes, interpolation gives 0.39i THz, and a supercell that holds that wave vector gives 0.66 THz. So that mode is an artefact of the interpolation. False softness tends to overstate the atoms' thermal motion, and makes other values that hang on the lowest modes less sure. No separate long-range electric term is added to the phonons, so the splitting of longitudinal from transverse optical modes is missing at Γ and rough near it. Values above room temperature assume that the phase survives.
